# The vibrations of Sc5Sb2H21

The nominal charges in Sc5Sb2H21 are Sc +3, Sb +3 and H -1. These are the harmonic vibrations of its low states, in a learned interatomic potential.

## S1, at 0.0 meV/atom

Harmonic phonons, in a supercell of 168 atoms: the mean frequency is 24.42 THz and the highest 130.65 THz.
At the few wave vectors tested for instability, no mode lies below 0.3i THz.
The zero-point energy is 151.5 meV/atom. The vibrational free energy is 127.4 meV/atom at 300 K and -40.9 at 900 K, with entropies of 1.94 and 4.30 k per atom.

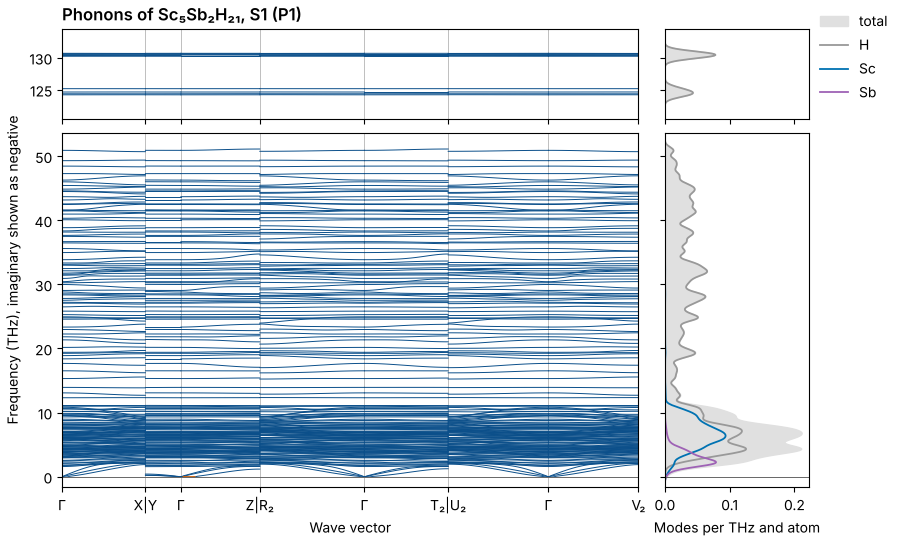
The phonon dispersion of S1, the lowest state, and its density of states by element, from finite displacements in a supercell of 896 atoms in the learned potential, with no splitting of longitudinal and transverse optical modes at Γ (the frequency axis is broken). No branch is imaginary by more than 0.1i THz. The top tenth of the frequency range, which ends near 130.7 THz, is 100% H by kinetic energy, and the lowest 15% of the modes are 42% Sb, 40% H and 19% Sc.

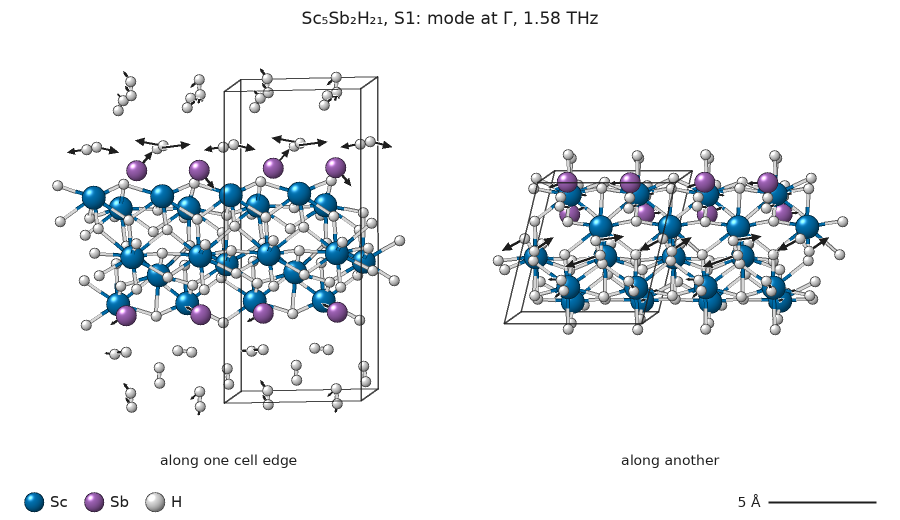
The lowest optical mode at Γ, in S1: 1.58 THz (53 cm⁻¹). By kinetic energy it is 92% Sb. The arrows give the atoms' displacements, much enlarged and seen along two edges of the cell. Those under 15% of the largest are left out.

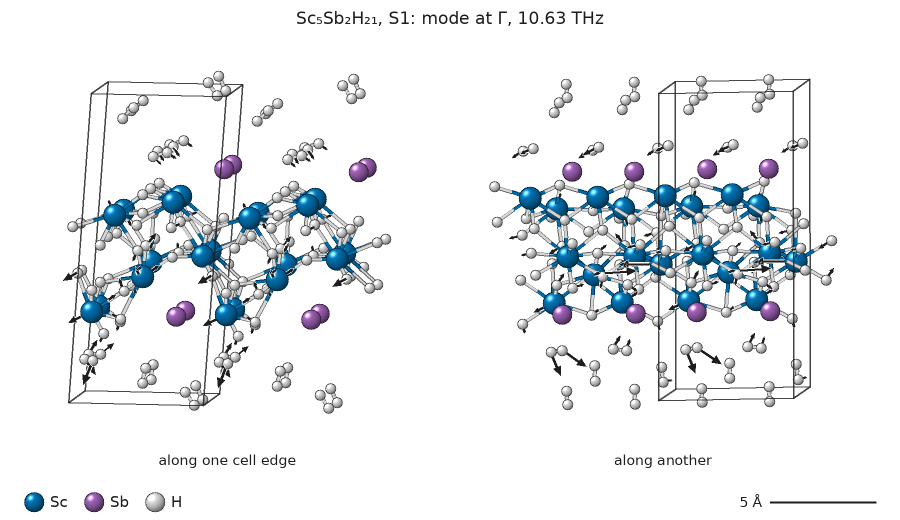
The mode at Γ in which Sc carries most of the motion, in S1: 10.63 THz (354 cm⁻¹). By kinetic energy it is 97% Sc. The arrows give the atoms' displacements, much enlarged and seen along two edges of the cell. Those under 15% of the largest are left out.

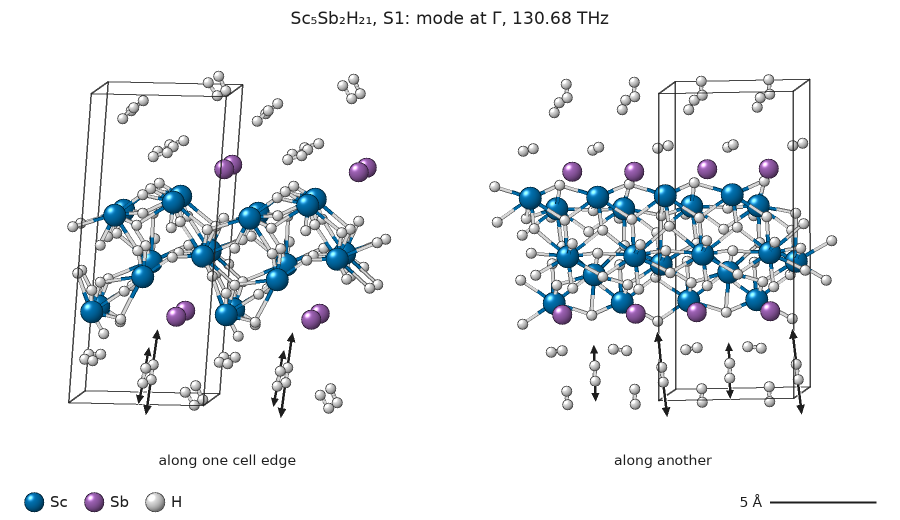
The highest mode at Γ, in S1: 130.68 THz (4359 cm⁻¹). By kinetic energy it is 100% H. The arrows give the atoms' displacements, much enlarged and seen along two edges of the cell. Those under 15% of the largest are left out.

## S2, at +0.4 meV/atom

Harmonic phonons, in a supercell of 112 atoms: the mean frequency is 24.00 THz and the highest 131.52 THz.
This small supercell only interpolates most wave vectors, so imaginary modes in it are weak evidence of instability. They came out at q = (0.5, 0, 0.5), 2.42i THz (its cell is too large to follow); q = (0.5, 0, 0), 2.42i THz (its cell is too large to follow); q = (0, 0.5, 0.5), 2.18i THz (its cell is too large to follow); q = (0, 0.5, 0), 2.18i THz (its cell is too large to follow).
On the mesh, 1.0% of the modes came out below 0.3i THz. Imaginary modes count as real in what follows.
The zero-point energy is 149.1 meV/atom. The vibrational free energy is 121.9 meV/atom at 300 K and -53.9 at 900 K, with entropies of 2.09 and 4.44 k per atom.

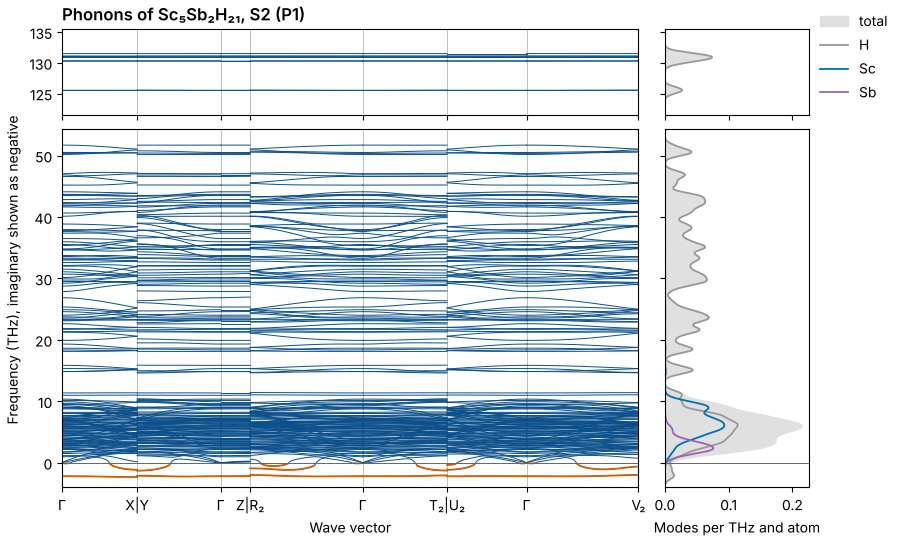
The phonon dispersion of S2, at +0.4 meV/atom, and its density of states by element, from finite displacements in a supercell of 896 atoms in the learned potential, with no splitting of longitudinal and transverse optical modes at Γ (the frequency axis is broken). Branches fall to 2.33i THz, but the energy rises when the atoms are moved along the softest, so that may be a roughness of the potential, and is no sound sign of an instability. The top tenth of the frequency range, which ends near 131.5 THz, is 100% H by kinetic energy.

## S3, at +0.5 meV/atom

Harmonic phonons, in a supercell of 168 atoms: the mean frequency is 24.09 THz and the highest 131.08 THz.
This small supercell only interpolates most wave vectors, so imaginary modes in it are weak evidence of instability. They came out at q = (0.5, 0, 0), 2.84i THz (its cell is too large to follow); q = (0.5, 0, 0.5), 2.84i THz (its cell is too large to follow); q = (0.5, 0.5, 0), 2.80i THz (its cell is too large to follow); q = (0.5, 0.5, 0.5), 2.80i THz (its cell is too large to follow).
On the mesh, 1.2% of the modes came out below 0.3i THz. Imaginary modes count as real in what follows.
The zero-point energy is 149.7 meV/atom. The vibrational free energy is 122.3 meV/atom at 300 K and -55.6 at 900 K, with entropies of 2.12 and 4.49 k per atom.

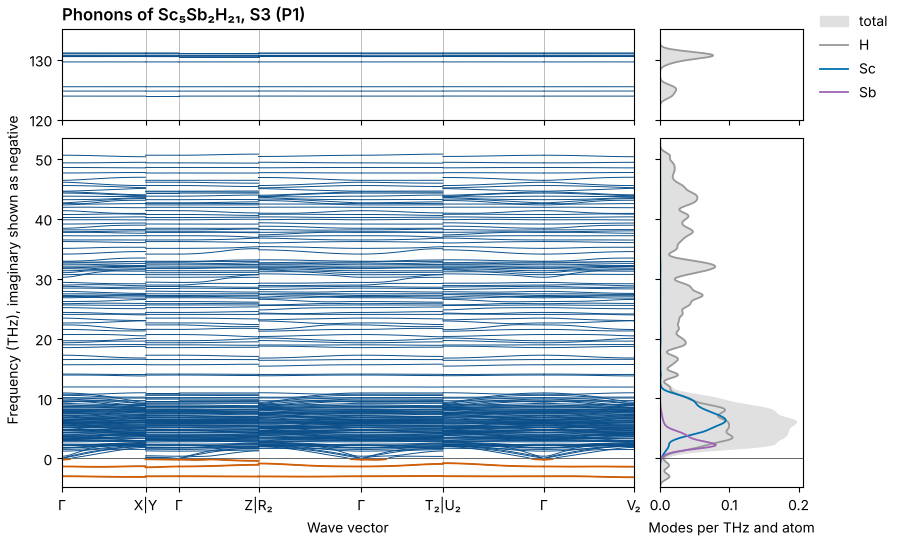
The phonon dispersion of S3, at +0.5 meV/atom, and its density of states by element, from finite displacements in a supercell of 896 atoms in the learned potential, with no splitting of longitudinal and transverse optical modes at Γ (the frequency axis is broken). Branches fall to 3.15i THz, but the energy rises when the atoms are moved along the softest, so that may be a roughness of the potential, and is no sound sign of an instability. The top tenth of the frequency range, which ends near 131.1 THz, is 100% H by kinetic energy.
